# The melt: density, structure, diffusion and viscosity: MnAsTe4F, polymorph S1

The nominal charges in MnAsTe4F are Mn +4, As +5, Te -2 and F -1.

Classical molecular dynamics of the melt in a learned interatomic potential, with diffusion from mean squared displacements and viscosity from the Green–Kubo relation. A melt has no memory of a polymorph, so this holds for the composition. The box holds 224 atoms for 82 ps, so the melt cannot part into two liquids or lose a gas as a real one might, and diffusion in so small a box is somewhat too slow. The nuclei are classical, and the potential has no explicit electrons.

A box of 224 atoms was melted at 1360 K and drawn out into a cube. Copies were run at 1.05, 1.2 and 1.35 times 870 K, from which a slab of polymorph S1 showed signs of melting beside its melt in the runs on the crystal. The melting point may lie well below that. Each settled for 12 ps and was measured for 20 ps at zero pressure, and then ran for 50 ps at its mean volume with a weak thermostat. The time step was 2 fs.

A run is left out if it swelled to over 2.5 times the volume of the crystal at rest, as when something boils off, or if its volume drifted steadily by over 6% from the first three tenths of the measured stretch to the last three. So is any run hotter than one that swelled.

| T (K) | Volume over the crystal's | Drift (%) | Kept |
| --- | --- | --- | --- |
| 910 | 1.18 ± 0.02 | 1.1 | yes |
| 1040 | 1.18 ± 0.01 | -0.4 | yes |
| 1170 | 1.21 ± 0.01 | -1.9 | yes |

## Density and heat capacity

The enthalpy is measured from the crystal at rest, whose volume is 26.16 Å³ per atom. Errors are from five blocks, and are doubled, since a melt's blocks are correlated. The density is 1.66054 × 94.180/V, where 94.180 is the mean atomic mass.

| T set (K) | T found (K) | Enthalpy (meV/atom) | V (Å³/atom) | Density (g/cm³) |
| --- | --- | --- | --- | --- |
| 910 | 922 | 368.5 ± 6.8 | 30.88 ± 0.41 | 5.065 ± 0.068 |
| 1040 | 1013 | 406.7 ± 2.7 | 30.84 ± 0.30 | 5.071 ± 0.050 |
| 1170 | 1182 | 469.7 ± 4.2 | 31.56 ± 0.38 | 4.955 ± 0.060 |

A melt that is still settling, or boiling, shows a drift. These are successive tenths of each measured stretch, as the enthalpy and V.

| Tenth | 910 K | 1040 K | 1170 K |
| --- | --- | --- | --- |
| 1 | 366.7, 31.27 | 413.2, 30.59 | 466.4, 31.49 |
| 2 | 366.3, 30.67 | 408.6, 31.01 | 475.7, 32.07 |
| 3 | 376.9, 30.95 | 404.9, 30.67 | 473.1, 31.89 |
| 4 | 367.0, 30.38 | 406.6, 30.82 | 463.0, 31.46 |
| 5 | 355.0, 30.28 | 402.5, 31.61 | 469.8, 32.23 |
| 6 | 361.5, 30.45 | 409.0, 31.21 | 462.8, 31.77 |
| 7 | 362.6, 30.88 | 404.2, 30.60 | 478.5, 31.08 |
| 8 | 371.3, 30.68 | 412.5, 30.39 | 476.2, 30.68 |
| 9 | 382.1, 31.71 | 413.9, 30.85 | 480.5, 31.59 |
| 10 | 375.8, 31.49 | 391.7, 30.68 | 451.0, 31.35 |

A straight line's slope is Σ (T − T̄) y / Σ (T − T̄)², with the temperatures found, and its error is from the points' errors or their scatter, whichever is larger. With y = ln V the expansion is 3.17/34814 = 91 ± 67 × 10⁻⁶/K, and with y the enthalpy the heat capacity is 13476/34814 = 0.3871 meV/K per atom, or 4.49 ± 0.34 k.

## Structure

g(r) is the density of one element's atoms at a distance r from another's, over their mean density. It was gathered in steps of 0.05 Å, and is printed in steps of 0.1 Å from the first that isn't empty.

At 910 K:

| r (Å) | F–F | F–Mn | F–As | F–Te | Mn–Mn | Mn–As | Mn–Te | As–As | As–Te | Te–Te |
| --- | --- | --- | --- | --- | --- | --- | --- | --- | --- | --- |
| 1.75 | 0 | 0.45 | 0 | 0 | 0 | 0 | 0 | 0 | 0 | 0 |
| 1.85 | 0 | 6.94 | 0 | 0 | 0 | 0 | 0 | 0 | 0 | 0 |
| 1.95 | 0 | 22.22 | 0 | 0 | 0 | 0 | 0 | 0 | 0 | 0 |
| 2.05 | 0.02 | 26.84 | 0 | 0 | 0 | 0 | 0 | 0 | 0 | 0 |
| 2.15 | 0.11 | 18.66 | 0 | 0 | 0 | 0 | 0 | 0.04 | 0 | 0 |
| 2.25 | 0.54 | 9.54 | 0 | 0 | 0 | 0 | 0 | 0.37 | 0 | 0 |
| 2.35 | 1.95 | 5.37 | 0 | 0 | 0 | 0.02 | 0 | 2.87 | 0.10 | 0 |
| 2.45 | 4.78 | 3.00 | 0.01 | 0 | 0 | 0.11 | 0.09 | 6.31 | 1.01 | 0 |
| 2.55 | 7.76 | 1.82 | 0.02 | 0.01 | 0 | 0.22 | 0.61 | 6.15 | 2.93 | 0.15 |
| 2.65 | 10.30 | 1.30 | 0.02 | 0.04 | 0.02 | 0.36 | 1.59 | 3.09 | 3.81 | 0.86 |
| 2.75 | 10.38 | 0.98 | 0.12 | 0.09 | 0.06 | 0.31 | 2.35 | 1.45 | 2.80 | 1.56 |
| 2.85 | 10.51 | 0.94 | 0.11 | 0.13 | 0.19 | 0.27 | 2.45 | 0.70 | 1.65 | 1.59 |
| 2.95 | 9.05 | 0.83 | 0.17 | 0.25 | 0.57 | 0.27 | 1.91 | 0.50 | 0.98 | 1.26 |
| 3.05 | 8.10 | 0.79 | 0.19 | 0.37 | 1.02 | 0.29 | 1.32 | 0.58 | 0.81 | 0.98 |
| 3.15 | 6.86 | 0.91 | 0.26 | 0.59 | 2.12 | 0.28 | 0.96 | 0.63 | 0.75 | 0.83 |
| 3.25 | 5.47 | 1.12 | 0.35 | 0.74 | 3.32 | 0.33 | 0.73 | 0.62 | 0.86 | 0.83 |
| 3.35 | 4.78 | 1.22 | 0.33 | 0.92 | 4.16 | 0.38 | 0.57 | 1.00 | 0.91 | 0.91 |
| 3.45 | 4.32 | 1.33 | 0.34 | 1.06 | 4.47 | 0.42 | 0.57 | 1.06 | 1.06 | 0.98 |
| 3.55 | 3.37 | 1.53 | 0.39 | 1.18 | 4.69 | 0.47 | 0.50 | 1.26 | 1.13 | 1.08 |
| 3.65 | 3.29 | 1.68 | 0.41 | 1.16 | 4.82 | 0.49 | 0.52 | 1.53 | 1.15 | 1.21 |
| 3.75 | 2.91 | 1.96 | 0.42 | 1.20 | 4.99 | 0.70 | 0.57 | 1.44 | 1.21 | 1.37 |
| 3.85 | 3.03 | 2.02 | 0.39 | 1.13 | 4.75 | 0.66 | 0.61 | 1.54 | 1.28 | 1.44 |
| 3.95 | 2.71 | 2.31 | 0.40 | 1.03 | 4.15 | 0.77 | 0.65 | 1.47 | 1.28 | 1.46 |
| 4.05 | 2.49 | 2.45 | 0.42 | 0.98 | 3.45 | 0.74 | 0.68 | 1.29 | 1.27 | 1.51 |
| 4.15 | 2.35 | 2.57 | 0.37 | 0.88 | 2.43 | 0.81 | 0.76 | 1.15 | 1.24 | 1.43 |
| 4.25 | 2.10 | 2.87 | 0.45 | 0.81 | 1.91 | 0.84 | 0.74 | 0.93 | 1.13 | 1.42 |
| 4.35 | 1.95 | 2.91 | 0.45 | 0.78 | 1.48 | 0.77 | 0.81 | 0.92 | 1.07 | 1.29 |
| 4.45 | 1.65 | 2.99 | 0.41 | 0.72 | 1.30 | 0.88 | 0.82 | 0.79 | 1.03 | 1.22 |
| 4.55 | 1.76 | 3.03 | 0.42 | 0.73 | 1.21 | 0.77 | 0.82 | 0.78 | 0.91 | 1.11 |
| 4.65 | 1.71 | 3.13 | 0.51 | 0.66 | 1.14 | 0.75 | 0.84 | 0.71 | 0.85 | 1.04 |
| 4.75 | 1.87 | 2.76 | 0.52 | 0.68 | 1.12 | 0.74 | 0.82 | 0.78 | 0.82 | 0.96 |
| 4.85 | 2.00 | 2.45 | 0.55 | 0.69 | 1.08 | 0.71 | 0.85 | 0.73 | 0.79 | 0.92 |
| 4.95 | 2.07 | 2.34 | 0.63 | 0.71 | 0.98 | 0.65 | 0.87 | 0.73 | 0.79 | 0.85 |
| 5.05 | 2.03 | 2.16 | 0.67 | 0.71 | 1.08 | 0.65 | 0.86 | 0.74 | 0.78 | 0.85 |
| 5.15 | 2.03 | 1.99 | 0.74 | 0.67 | 0.99 | 0.63 | 0.85 | 0.77 | 0.80 | 0.80 |
| 5.25 | 2.08 | 1.78 | 0.74 | 0.75 | 1.06 | 0.69 | 0.86 | 0.85 | 0.83 | 0.79 |
| 5.35 | 2.30 | 1.68 | 0.79 | 0.76 | 1.19 | 0.71 | 0.86 | 0.99 | 0.86 | 0.79 |
| 5.45 | 2.28 | 1.53 | 0.90 | 0.75 | 1.10 | 0.69 | 0.87 | 1.02 | 0.90 | 0.84 |
| 5.55 | 2.24 | 1.48 | 0.86 | 0.83 | 1.22 | 0.73 | 0.89 | 1.05 | 0.99 | 0.88 |
| 5.65 | 2.10 | 1.47 | 0.90 | 0.84 | 1.17 | 0.68 | 0.92 | 0.95 | 1.04 | 0.92 |
| 5.75 | 1.89 | 1.41 | 0.89 | 0.88 | 1.35 | 0.76 | 0.93 | 1.19 | 1.11 | 0.97 |
| 5.85 | 1.83 | 1.38 | 0.96 | 0.90 | 1.31 | 0.84 | 0.92 | 1.04 | 1.12 | 1.04 |
| 5.95 | 1.78 | 1.29 | 0.91 | 0.91 | 1.43 | 0.85 | 0.94 | 1.06 | 1.17 | 1.08 |

At 1040 K:

| r (Å) | F–F | F–Mn | F–As | F–Te | Mn–Mn | Mn–As | Mn–Te | As–As | As–Te | Te–Te |
| --- | --- | --- | --- | --- | --- | --- | --- | --- | --- | --- |
| 1.65 | 0 | 0.02 | 0 | 0 | 0 | 0 | 0 | 0 | 0 | 0 |
| 1.75 | 0 | 0.54 | 0 | 0 | 0 | 0 | 0 | 0 | 0 | 0 |
| 1.85 | 0 | 8.44 | 0 | 0 | 0 | 0 | 0 | 0 | 0 | 0 |
| 1.95 | 0 | 21.80 | 0 | 0 | 0 | 0 | 0 | 0 | 0 | 0 |
| 2.05 | 0 | 25.50 | 0 | 0 | 0 | 0 | 0 | 0 | 0 | 0 |
| 2.15 | 0.13 | 17.34 | 0 | 0 | 0 | 0 | 0 | 0.09 | 0 | 0 |
| 2.25 | 0.69 | 9.40 | 0 | 0 | 0 | 0 | 0 | 0.61 | 0 | 0 |
| 2.35 | 1.89 | 5.32 | 0 | 0 | 0 | 0.04 | 0.01 | 2.33 | 0.16 | 0 |
| 2.45 | 5.15 | 3.12 | 0 | 0.01 | 0 | 0.15 | 0.15 | 4.45 | 0.99 | 0.01 |
| 2.55 | 7.46 | 1.83 | 0.05 | 0.03 | 0 | 0.30 | 0.70 | 3.93 | 3.07 | 0.17 |
| 2.65 | 9.70 | 1.36 | 0.04 | 0.04 | 0 | 0.33 | 1.61 | 2.68 | 3.50 | 0.78 |
| 2.75 | 10.78 | 1.00 | 0.06 | 0.07 | 0.04 | 0.34 | 2.34 | 1.42 | 2.87 | 1.36 |
| 2.85 | 9.10 | 0.99 | 0.12 | 0.14 | 0.24 | 0.39 | 2.18 | 0.88 | 1.98 | 1.43 |
| 2.95 | 9.20 | 0.96 | 0.13 | 0.26 | 0.59 | 0.25 | 1.84 | 0.62 | 1.26 | 1.27 |
| 3.05 | 7.95 | 1.05 | 0.14 | 0.39 | 1.46 | 0.33 | 1.42 | 0.50 | 1.03 | 1.03 |
| 3.15 | 6.58 | 1.09 | 0.20 | 0.52 | 2.18 | 0.36 | 0.98 | 0.60 | 0.90 | 0.93 |
| 3.25 | 5.77 | 0.99 | 0.22 | 0.74 | 3.33 | 0.26 | 0.75 | 0.69 | 0.89 | 0.96 |
| 3.35 | 4.99 | 1.20 | 0.21 | 0.93 | 3.63 | 0.33 | 0.64 | 1.00 | 0.97 | 1.01 |
| 3.45 | 4.61 | 1.34 | 0.27 | 1.07 | 4.03 | 0.39 | 0.55 | 0.97 | 0.99 | 1.05 |
| 3.55 | 3.91 | 1.50 | 0.29 | 1.15 | 4.37 | 0.44 | 0.52 | 1.10 | 1.08 | 1.15 |
| 3.65 | 3.33 | 1.76 | 0.25 | 1.15 | 5.10 | 0.47 | 0.55 | 1.48 | 1.15 | 1.25 |
| 3.75 | 2.98 | 1.63 | 0.27 | 1.11 | 4.66 | 0.58 | 0.57 | 1.38 | 1.23 | 1.34 |
| 3.85 | 3.14 | 2.19 | 0.28 | 1.06 | 4.26 | 0.59 | 0.60 | 1.41 | 1.18 | 1.42 |
| 3.95 | 2.99 | 2.15 | 0.33 | 1.02 | 3.71 | 0.64 | 0.63 | 1.21 | 1.24 | 1.41 |
| 4.05 | 2.62 | 2.40 | 0.32 | 0.99 | 3.12 | 0.64 | 0.68 | 1.37 | 1.23 | 1.45 |
| 4.15 | 2.32 | 2.63 | 0.30 | 0.91 | 2.21 | 0.66 | 0.71 | 1.20 | 1.20 | 1.38 |
| 4.25 | 2.23 | 2.80 | 0.29 | 0.82 | 1.79 | 0.77 | 0.80 | 1.29 | 1.13 | 1.35 |
| 4.35 | 1.81 | 2.87 | 0.36 | 0.77 | 1.65 | 0.69 | 0.82 | 1.16 | 1.08 | 1.28 |
| 4.45 | 1.73 | 2.82 | 0.35 | 0.75 | 1.31 | 0.76 | 0.80 | 1.04 | 1.01 | 1.22 |
| 4.55 | 1.85 | 3.02 | 0.36 | 0.74 | 1.21 | 0.76 | 0.84 | 0.95 | 0.97 | 1.13 |
| 4.65 | 1.80 | 2.95 | 0.38 | 0.73 | 1.24 | 0.66 | 0.85 | 0.76 | 0.91 | 1.01 |
| 4.75 | 1.84 | 2.67 | 0.39 | 0.67 | 0.98 | 0.60 | 0.82 | 0.81 | 0.89 | 0.96 |
| 4.85 | 1.88 | 2.67 | 0.48 | 0.69 | 1.03 | 0.65 | 0.86 | 0.80 | 0.85 | 0.92 |
| 4.95 | 2.02 | 2.29 | 0.54 | 0.71 | 1.17 | 0.55 | 0.83 | 0.79 | 0.86 | 0.85 |
| 5.05 | 2.09 | 2.15 | 0.52 | 0.67 | 1.12 | 0.62 | 0.86 | 0.94 | 0.86 | 0.84 |
| 5.15 | 2.17 | 2.01 | 0.56 | 0.71 | 1.29 | 0.62 | 0.88 | 0.82 | 0.84 | 0.81 |
| 5.25 | 2.26 | 1.92 | 0.55 | 0.71 | 1.10 | 0.60 | 0.89 | 0.84 | 0.87 | 0.79 |
| 5.35 | 2.34 | 1.74 | 0.68 | 0.76 | 1.17 | 0.63 | 0.87 | 1.09 | 0.94 | 0.81 |
| 5.45 | 2.03 | 1.68 | 0.67 | 0.79 | 1.11 | 0.63 | 0.94 | 0.96 | 0.93 | 0.84 |
| 5.55 | 2.19 | 1.65 | 0.68 | 0.84 | 1.26 | 0.68 | 0.91 | 1.04 | 1.01 | 0.89 |
| 5.65 | 2.18 | 1.51 | 0.68 | 0.84 | 1.25 | 0.65 | 0.93 | 1.06 | 1.06 | 0.93 |
| 5.75 | 2.25 | 1.52 | 0.68 | 0.89 | 1.33 | 0.70 | 0.92 | 1.03 | 1.13 | 1.00 |
| 5.85 | 1.97 | 1.36 | 0.74 | 0.91 | 1.27 | 0.68 | 0.93 | 1.12 | 1.19 | 1.05 |
| 5.95 | 1.83 | 1.36 | 0.72 | 0.91 | 1.44 | 0.72 | 0.92 | 1.08 | 1.18 | 1.06 |

At 1170 K:

| r (Å) | F–F | F–Mn | F–As | F–Te | Mn–Mn | Mn–As | Mn–Te | As–As | As–Te | Te–Te |
| --- | --- | --- | --- | --- | --- | --- | --- | --- | --- | --- |
| 1.65 | 0 | 0.02 | 0 | 0 | 0 | 0 | 0 | 0 | 0 | 0 |
| 1.75 | 0 | 0.76 | 0 | 0 | 0 | 0 | 0 | 0 | 0 | 0 |
| 1.85 | 0 | 8.72 | 0 | 0 | 0 | 0 | 0 | 0 | 0 | 0 |
| 1.95 | 0 | 22.81 | 0 | 0 | 0 | 0 | 0 | 0 | 0 | 0 |
| 2.05 | 0 | 24.59 | 0 | 0 | 0 | 0 | 0 | 0 | 0 | 0 |
| 2.15 | 0.13 | 16.71 | 0.02 | 0 | 0 | 0 | 0 | 0.06 | 0 | 0 |
| 2.25 | 0.93 | 9.69 | 0.02 | 0 | 0 | 0.01 | 0 | 0.74 | 0.01 | 0 |
| 2.35 | 2.56 | 5.36 | 0.02 | 0 | 0 | 0.13 | 0.02 | 2.55 | 0.22 | 0 |
| 2.45 | 5.15 | 3.23 | 0.01 | 0.01 | 0 | 0.26 | 0.20 | 4.44 | 1.16 | 0.02 |
| 2.55 | 7.81 | 2.15 | 0.04 | 0.02 | 0.03 | 0.45 | 0.77 | 4.07 | 2.87 | 0.25 |
| 2.65 | 9.96 | 1.47 | 0.06 | 0.06 | 0.04 | 0.59 | 1.68 | 2.43 | 3.51 | 0.81 |
| 2.75 | 10.12 | 1.08 | 0.16 | 0.09 | 0.13 | 0.62 | 2.19 | 1.59 | 2.61 | 1.42 |
| 2.85 | 10.61 | 1.08 | 0.18 | 0.17 | 0.26 | 0.53 | 2.16 | 1.00 | 1.90 | 1.45 |
| 2.95 | 9.77 | 0.99 | 0.18 | 0.28 | 0.76 | 0.45 | 1.65 | 0.75 | 1.34 | 1.24 |
| 3.05 | 8.38 | 1.02 | 0.20 | 0.43 | 1.48 | 0.37 | 1.30 | 0.72 | 1.08 | 1.06 |
| 3.15 | 7.22 | 1.14 | 0.30 | 0.53 | 2.30 | 0.37 | 1.00 | 0.76 | 0.96 | 0.99 |
| 3.25 | 6.29 | 1.18 | 0.38 | 0.67 | 2.92 | 0.43 | 0.77 | 0.76 | 0.86 | 0.95 |
| 3.35 | 5.66 | 1.28 | 0.39 | 0.78 | 3.65 | 0.46 | 0.66 | 0.91 | 0.92 | 1.03 |
| 3.45 | 5.30 | 1.40 | 0.36 | 0.89 | 4.48 | 0.51 | 0.57 | 0.98 | 0.98 | 1.06 |
| 3.55 | 4.69 | 1.57 | 0.41 | 0.96 | 4.08 | 0.54 | 0.54 | 0.98 | 1.09 | 1.15 |
| 3.65 | 3.91 | 1.72 | 0.41 | 0.99 | 4.78 | 0.64 | 0.54 | 1.13 | 1.08 | 1.21 |
| 3.75 | 3.37 | 2.05 | 0.41 | 0.92 | 4.60 | 0.63 | 0.56 | 1.06 | 1.16 | 1.31 |
| 3.85 | 3.45 | 2.13 | 0.36 | 0.94 | 4.16 | 0.71 | 0.58 | 1.24 | 1.15 | 1.37 |
| 3.95 | 3.28 | 2.47 | 0.40 | 0.90 | 3.60 | 0.66 | 0.59 | 1.20 | 1.20 | 1.41 |
| 4.05 | 2.97 | 2.48 | 0.43 | 0.82 | 3.08 | 0.83 | 0.63 | 1.21 | 1.16 | 1.43 |
| 4.15 | 2.77 | 2.86 | 0.42 | 0.83 | 2.47 | 0.71 | 0.69 | 1.15 | 1.14 | 1.37 |
| 4.25 | 2.73 | 2.89 | 0.43 | 0.78 | 2.10 | 0.86 | 0.70 | 1.00 | 1.13 | 1.33 |
| 4.35 | 2.47 | 3.05 | 0.46 | 0.71 | 1.63 | 0.77 | 0.73 | 1.02 | 1.07 | 1.25 |
| 4.45 | 2.32 | 3.24 | 0.47 | 0.72 | 1.38 | 0.79 | 0.75 | 1.01 | 1.01 | 1.20 |
| 4.55 | 2.38 | 3.20 | 0.47 | 0.66 | 1.40 | 0.76 | 0.78 | 1.01 | 0.97 | 1.12 |
| 4.65 | 2.28 | 3.06 | 0.53 | 0.67 | 1.22 | 0.81 | 0.79 | 0.89 | 0.96 | 1.05 |
| 4.75 | 2.28 | 3.04 | 0.53 | 0.64 | 1.20 | 0.77 | 0.79 | 0.93 | 0.88 | 1.02 |
| 4.85 | 2.51 | 2.74 | 0.57 | 0.63 | 1.20 | 0.68 | 0.81 | 0.82 | 0.85 | 0.93 |
| 4.95 | 2.68 | 2.54 | 0.54 | 0.65 | 1.25 | 0.79 | 0.83 | 0.83 | 0.88 | 0.90 |
| 5.05 | 2.80 | 2.50 | 0.59 | 0.59 | 1.22 | 0.70 | 0.81 | 0.95 | 0.83 | 0.86 |
| 5.15 | 2.83 | 2.33 | 0.71 | 0.65 | 1.14 | 0.72 | 0.80 | 0.81 | 0.85 | 0.86 |
| 5.25 | 2.88 | 2.10 | 0.68 | 0.68 | 1.26 | 0.74 | 0.83 | 0.95 | 0.89 | 0.85 |
| 5.35 | 2.77 | 2.05 | 0.76 | 0.68 | 1.27 | 0.68 | 0.87 | 0.94 | 0.92 | 0.88 |
| 5.45 | 2.88 | 1.93 | 0.78 | 0.71 | 1.38 | 0.74 | 0.85 | 0.95 | 0.97 | 0.86 |
| 5.55 | 2.87 | 1.84 | 0.76 | 0.72 | 1.28 | 0.71 | 0.87 | 1.02 | 0.99 | 0.89 |
| 5.65 | 2.91 | 1.67 | 0.78 | 0.75 | 1.55 | 0.74 | 0.87 | 1.17 | 1.01 | 0.95 |
| 5.75 | 2.59 | 1.70 | 0.74 | 0.78 | 1.44 | 0.75 | 0.90 | 1.06 | 1.10 | 0.99 |
| 5.85 | 2.56 | 1.65 | 0.81 | 0.84 | 1.43 | 0.80 | 0.92 | 0.99 | 1.12 | 1.06 |
| 5.95 | 2.37 | 1.50 | 0.84 | 0.85 | 1.48 | 0.76 | 0.91 | 1.09 | 1.14 | 1.07 |

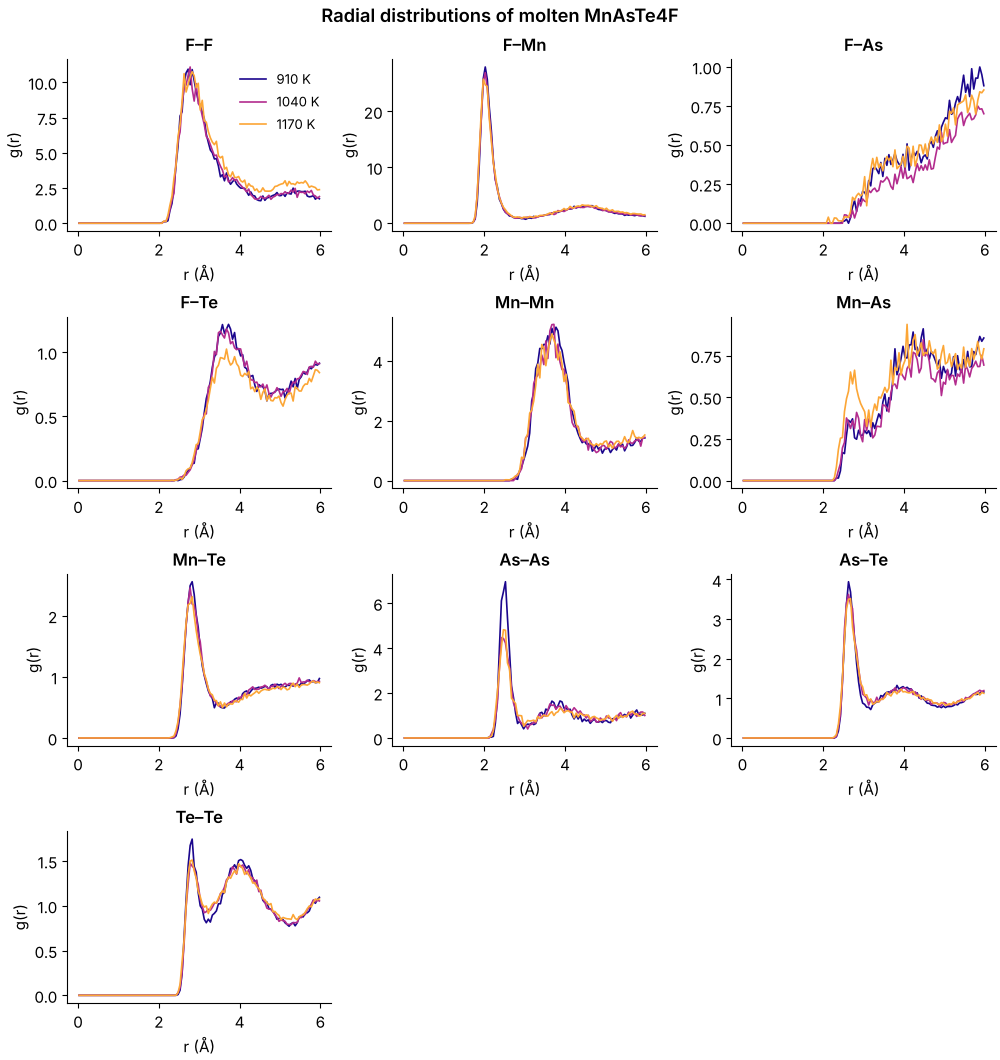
The radial distribution of each pair of elements in molten MnAsTe4F, at 910, 1040 and 1170 K.

The number of neighbours is the integral of 4πr²ρ g(r) out to the minimum after the first peak, on the finer steps. A peak under 0.8 doesn't count, and a pair is left out unless g(r), smoothed, then falls to under 1 and under 0.6 of the peak within the range gathered.

| T (K) | Pair | Peak (Å) | Height | Minimum (Å) | Of the second round the first | Of the first round the second |
| --- | --- | --- | --- | --- | --- | --- |
| 910 | F–Mn | 2.02 | 27.9 | 3.05 | 2.62 | 2.62 |
| 1040 | F–Mn | 2.02 | 26.9 | 2.85 | 2.50 | 2.50 |
| 910 | F–Te | 3.73 | 1.2 | 4.75 | 5.49 | 1.37 |
| 1040 | F–Te | 3.68 | 1.2 | 4.80 | 5.67 | 1.42 |
| 910 | Mn–Te | 2.83 | 2.6 | 3.60 | 2.77 | 0.69 |
| 1040 | Mn–Te | 2.78 | 2.5 | 3.55 | 2.70 | 0.68 |
| 1170 | Mn–Te | 2.83 | 2.3 | 3.70 | 2.84 | 0.71 |
| 910 | As–As | 2.53 | 7.0 | 3.00 | 0.80 | 0.80 |
| 1040 | As–As | 2.43 | 4.5 | 3.10 | 0.67 | 0.67 |
| 1170 | As–As | 2.48 | 4.8 | 3.05 | 0.67 | 0.67 |
| 910 | As–Te | 2.62 | 3.9 | 3.15 | 2.49 | 0.62 |
| 1040 | As–Te | 2.62 | 3.6 | 4.70 | 8.73 | 2.18 |
| 1170 | As–Te | 2.68 | 3.5 | 3.30 | 2.89 | 0.72 |
| 910 | Te–Te | 2.83 | 1.7 | 3.25 | 1.50 | 1.50 |

The same integral, out to about a covalent bond's length, shows bonds between elements that were given negative nominal charges, which those charges don't allow for. The crystal's are counted for as many atoms.

| T (K) | Pair | Within (Å) | Bonds in the box |
| --- | --- | --- | --- |
| crystal at rest | Te–Te | 3.15 | 128.0 |
| 910 | Te–Te | 3.15 | 83.4 |
| 1040 | Te–Te | 3.15 | 80.1 |
| 1170 | Te–Te | 3.15 | 80.6 |

## Diffusion

The mean squared displacement of F, in Å²:

| Time (ps) | 910 K | 1040 K | 1170 K |
| --- | --- | --- | --- |
| 0.1 | 0.40 | 0.45 | 0.51 |
| 0.2 | 0.63 | 0.74 | 0.85 |
| 0.3 | 0.82 | 0.96 | 1.13 |
| 0.4 | 1.01 | 1.19 | 1.42 |
| 0.7 | 1.47 | 1.79 | 2.20 |
| 1.2 | 2.16 | 2.67 | 3.36 |
| 1.9 | 3.01 | 3.84 | 4.93 |
| 3.1 | 4.51 | 5.69 | 7.69 |
| 5.0 | 6.54 | 8.46 | 12.04 |
| 7.5 | 8.84 | 11.39 | 17.53 |
| 10.0 | 11.07 | 14.87 | 22.57 |
| 12.5 | 13.28 | 17.95 | 26.28 |
| 15.0 | 15.73 | 20.26 | 29.74 |
| 17.5 | 18.15 | 23.38 | 32.68 |
| 20.0 | 21.09 | 25.64 | 34.56 |

The mean squared displacement of Mn, in Å²:

| Time (ps) | 910 K | 1040 K | 1170 K |
| --- | --- | --- | --- |
| 0.1 | 0.24 | 0.27 | 0.31 |
| 0.2 | 0.50 | 0.58 | 0.69 |
| 0.3 | 0.76 | 0.89 | 1.08 |
| 0.4 | 0.97 | 1.17 | 1.46 |
| 0.7 | 1.50 | 1.89 | 2.46 |
| 1.2 | 2.26 | 2.95 | 4.05 |
| 1.9 | 3.16 | 4.37 | 6.21 |
| 3.1 | 4.59 | 6.51 | 9.88 |
| 5.0 | 6.79 | 9.57 | 15.81 |
| 7.5 | 9.53 | 13.56 | 23.98 |
| 10.0 | 12.25 | 18.19 | 31.76 |
| 12.5 | 15.23 | 22.40 | 39.01 |
| 15.0 | 18.14 | 26.58 | 46.88 |
| 17.5 | 21.00 | 30.80 | 53.96 |
| 20.0 | 23.26 | 34.20 | 60.58 |

The mean squared displacement of As, in Å²:

| Time (ps) | 910 K | 1040 K | 1170 K |
| --- | --- | --- | --- |
| 0.1 | 0.18 | 0.22 | 0.25 |
| 0.2 | 0.36 | 0.46 | 0.55 |
| 0.3 | 0.56 | 0.74 | 0.91 |
| 0.4 | 0.71 | 0.97 | 1.23 |
| 0.7 | 1.12 | 1.64 | 2.19 |
| 1.2 | 1.71 | 2.72 | 3.72 |
| 1.9 | 2.45 | 4.18 | 5.78 |
| 3.1 | 3.66 | 6.58 | 9.21 |
| 5.0 | 5.49 | 10.55 | 14.74 |
| 7.5 | 7.83 | 15.74 | 21.43 |
| 10.0 | 10.14 | 20.90 | 28.14 |
| 12.5 | 12.33 | 26.38 | 35.27 |
| 15.0 | 14.77 | 32.30 | 42.06 |
| 17.5 | 17.21 | 37.73 | 49.85 |
| 20.0 | 19.15 | 43.52 | 56.05 |

The mean squared displacement of Te, in Å²:

| Time (ps) | 910 K | 1040 K | 1170 K |
| --- | --- | --- | --- |
| 0.1 | 0.15 | 0.17 | 0.19 |
| 0.2 | 0.41 | 0.47 | 0.56 |
| 0.3 | 0.68 | 0.80 | 0.96 |
| 0.4 | 0.91 | 1.10 | 1.36 |
| 0.7 | 1.46 | 1.92 | 2.48 |
| 1.2 | 2.24 | 3.16 | 4.25 |
| 1.9 | 3.22 | 4.83 | 6.64 |
| 3.1 | 4.81 | 7.59 | 10.75 |
| 5.0 | 7.27 | 12.16 | 16.94 |
| 7.5 | 10.39 | 18.32 | 24.76 |
| 10.0 | 13.74 | 24.51 | 32.66 |
| 12.5 | 17.07 | 30.63 | 40.16 |
| 15.0 | 20.69 | 36.60 | 47.76 |
| 17.5 | 24.34 | 41.98 | 55.54 |
| 20.0 | 28.03 | 48.10 | 62.94 |

D is a sixth of the slope between a tenth and four tenths of the run, with an error from resampling the atoms. The table has it in 10⁻⁵ cm²/s, which is a tenth of an Å²/ps.

| Element | 910 K | 1040 K | 1170 K |
| --- | --- | --- | --- |
| F | 1.59 ± 0.20 | 1.93 ± 0.23 | 2.50 ± 0.28 |
| Mn | 1.86 ± 0.23 | 2.78 ± 0.34 | 4.99 ± 1.00 |
| As | 1.53 ± 0.25 | 3.67 ± 0.41 | 4.64 ± 0.88 |
| Te | 2.31 ± 0.13 | 3.98 ± 0.23 | 5.11 ± 0.31 |

## Viscosity

The viscosity is V/kT times the integral of a shear stress's correlation with itself. Five independent shear stresses were followed, each in two halves of the run, and the error is the standard error of those ten. The table has the integral in mPa s against its upper limit.

| Limit (ps) | 910 K | 1040 K | 1170 K |
| --- | --- | --- | --- |
| 0.2 | 1.31 ± 0.08 | 1.02 ± 0.04 | 0.93 ± 0.05 |
| 0.4 | 1.73 ± 0.14 | 1.23 ± 0.08 | 1.01 ± 0.08 |
| 0.6 | 2.03 ± 0.15 | 1.38 ± 0.09 | 1.05 ± 0.10 |
| 0.8 | 2.24 ± 0.19 | 1.52 ± 0.13 | 1.07 ± 0.12 |
| 1.0 | 2.39 ± 0.23 | 1.67 ± 0.15 | 1.02 ± 0.11 |
| 1.2 | 2.57 ± 0.25 | 1.69 ± 0.19 | 0.97 ± 0.12 |
| 1.4 | 2.66 ± 0.29 | 1.68 ± 0.22 | 0.96 ± 0.14 |
| 1.6 | 2.73 ± 0.32 | 1.65 ± 0.27 | 0.94 ± 0.17 |
| 1.8 | 2.79 ± 0.36 | 1.64 ± 0.27 | 0.96 ± 0.18 |
| 2.0 | 2.88 ± 0.38 | 1.65 ± 0.28 | 1.00 ± 0.19 |
| 2.2 | 2.95 ± 0.41 | 1.63 ± 0.30 | 1.03 ± 0.21 |
| 2.4 | 3.04 ± 0.44 | 1.62 ± 0.31 | 1.03 ± 0.22 |
| 2.6 | 3.09 ± 0.45 | 1.55 ± 0.33 | 0.99 ± 0.22 |
| 2.8 | 3.17 ± 0.46 | 1.58 ± 0.30 | 0.99 ± 0.22 |
| 3.0 | 3.22 ± 0.50 | 1.54 ± 0.31 | 1.00 ± 0.22 |
| 3.2 | 3.24 ± 0.51 | 1.47 ± 0.31 | 1.01 ± 0.21 |
| 3.4 | 3.24 ± 0.52 | 1.47 ± 0.30 | 1.02 ± 0.21 |
| 3.6 | 3.27 ± 0.52 | 1.45 ± 0.31 | 1.02 ± 0.21 |
| 3.8 | 3.17 ± 0.52 | 1.44 ± 0.30 | 0.99 ± 0.24 |
| 4.0 | 3.08 ± 0.53 | 1.40 ± 0.29 | 0.94 ± 0.24 |

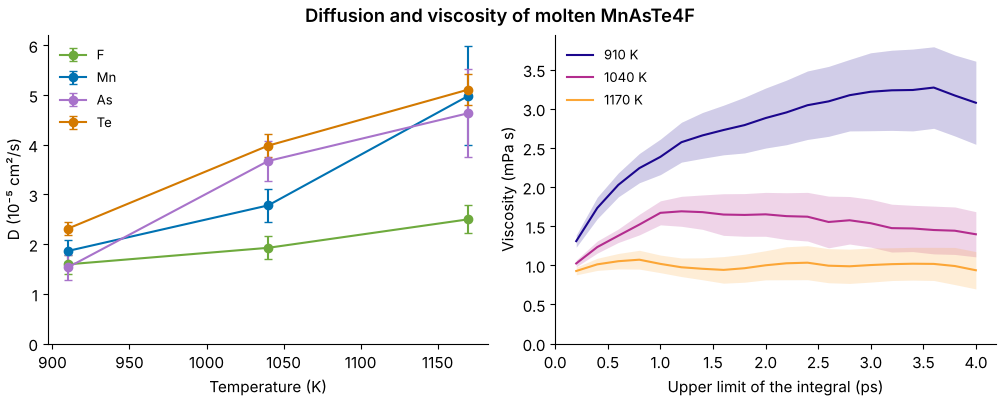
Each element's diffusion coefficient in molten MnAsTe4F against temperature (left), and the Green–Kubo integral of its shear stress with its standard error (right). Its noise grows with the limit, so a viscosity is read from the first stretch that rises by under 15%, if there is one, and leaves out any later drift.

Noise grows with the limit, so the value taken is the mean over the first stretch, from 0.6, 1, 1.4 or 2 ps to twice that, in which the integral rises by under 15%. Half that stretch's change is added to its error in quadrature. Failing such a stretch the last is used, and gives only a lower limit if the rise is larger than the error. At 910 K it is 3.12 ± 0.49 mPa s, from 2 to 4 ps. At 1040 K it is 1.66 ± 0.23 mPa s, from 1 to 2 ps. At 1170 K it is 1.03 ± 0.12 mPa s, from 0.6 to 1.2 ps.

In the runs of the melt the potential warned, for 2% of the configurations, that its answers are less reliable.
